# The orderings of NaCr3Cl8O on framework F1

The nominal charges in NaCr3Cl8O are Na +1, Cr +3, Cl -1 and O -2. This lists ways in which its elements can be arranged on one framework, each relaxed, atoms and cell together. These energies come from a learned interatomic potential, not from DFT, and are for static structures at zero pressure.

Framework F1 was taken from state S1. In its cell of 52 atoms, O and Cl share sites, which gives 58905 arrangements. With the shared sites taken as alike it has space group P-1, and 4 symmetry operations map the cell on itself. 2165 distinct ones were relaxed. A lattice cluster expansion proposed most of them, by importance sampling, but every energy is the potential's own.

The mean cell, in Å and degrees: a 8.485, b 8.417, c 15.687, α 82.5, β 98.1, γ 89.4
Its other atoms, in fractional coordinates:
Na 0.431 0.084 0.179
Na 0.595 0.900 0.825
Na 0.910 0.601 0.179
Na 0.081 0.414 0.832
Cr 0.776 0.222 0.606
Cr 0.447 0.556 0.286
Cr 0.223 0.779 0.394
Cr 0.389 0.612 0.055
Cr 0.552 0.443 0.718
Cr 0.611 0.388 0.941
Cr 0.275 0.719 0.604
Cr 0.948 0.057 0.282
Cr 0.726 0.276 0.393
Cr 0.888 0.116 0.060
Cr 0.050 0.944 0.714
Cr 0.107 0.890 0.943
The shared sites:
1 0.121 0.095 0.831
2 0.881 0.916 0.168
3 0.846 0.938 0.954
4 0.454 0.332 0.382
5 0.490 0.731 0.384
6 0.683 0.103 0.290
7 0.217 0.006 0.292
8 0.289 0.922 0.501
9 0.711 0.070 0.499
10 0.459 0.767 0.168
11 0.619 0.165 0.046
12 0.160 0.068 0.047
13 0.541 0.663 0.620
14 0.516 0.270 0.618
15 0.378 0.835 0.952
16 0.542 0.232 0.830
17 0.786 0.997 0.708
18 0.318 0.892 0.711
19 0.616 0.586 0.831
20 0.379 0.406 0.168
21 0.341 0.434 0.953
22 0.957 0.832 0.379
23 0.990 0.229 0.384
24 0.185 0.606 0.290
25 0.716 0.505 0.290
26 0.788 0.429 0.501
27 0.211 0.574 0.497
28 0.957 0.266 0.170
29 0.114 0.662 0.048
30 0.655 0.568 0.045
31 0.047 0.168 0.616
32 0.006 0.770 0.614
33 0.881 0.339 0.954
34 0.035 0.736 0.831
35 0.279 0.488 0.708
36 0.823 0.400 0.712

Each line gives the elements on the shared sites in that order, the space group before relaxing if it isn't P1, the number of arrangements that symmetry makes the same as this one, the relaxed volume in Å³/atom, and the energy in meV per atom above the lowest state of NaCr3Cl8O that the search found. These are the 100 lowest of the 2165, in no order.

Cl Cl Cl Cl Cl Cl Cl Cl Cl Cl Cl O Cl Cl Cl Cl Cl O Cl Cl Cl Cl Cl O Cl Cl Cl Cl Cl Cl Cl Cl O Cl Cl Cl, ×4, 20.54, +6.7
Cl Cl Cl Cl Cl Cl Cl Cl Cl O Cl Cl Cl Cl Cl Cl Cl O Cl Cl Cl Cl Cl Cl Cl Cl Cl O Cl Cl Cl Cl O Cl Cl Cl, ×4, 20.63, +8.7
Cl Cl Cl Cl Cl Cl Cl Cl Cl Cl O Cl Cl Cl O Cl Cl Cl Cl Cl Cl Cl Cl Cl O Cl Cl Cl Cl Cl Cl Cl Cl Cl Cl O, ×4, 20.59, +5.1
O Cl O Cl Cl O Cl Cl Cl Cl Cl Cl Cl Cl Cl Cl Cl Cl Cl Cl Cl Cl Cl Cl Cl Cl Cl Cl Cl O Cl Cl Cl Cl Cl Cl, ×4, 20.67, +9.1
Cl Cl Cl Cl Cl O Cl Cl Cl Cl Cl Cl Cl Cl Cl Cl O Cl Cl Cl O Cl Cl O Cl Cl Cl Cl Cl Cl Cl Cl Cl Cl Cl Cl, ×4, 20.62, +8.9
Cl Cl O Cl Cl Cl Cl Cl Cl Cl Cl O Cl Cl Cl Cl Cl Cl Cl Cl Cl Cl Cl Cl O Cl Cl Cl Cl Cl Cl Cl Cl Cl O Cl, P-1, ×2, 20.60, +7.7
Cl Cl Cl Cl Cl Cl Cl Cl Cl Cl Cl O Cl Cl Cl Cl Cl O Cl Cl O Cl Cl O Cl Cl Cl Cl Cl Cl Cl Cl Cl Cl Cl Cl, P-1, ×2, 20.56, +3.2
Cl Cl O Cl Cl Cl Cl Cl Cl Cl Cl Cl Cl Cl Cl Cl Cl Cl Cl Cl Cl Cl Cl Cl O Cl Cl Cl Cl O Cl Cl Cl Cl O Cl, ×4, 20.76, +9.4
Cl Cl Cl Cl Cl Cl Cl Cl Cl Cl Cl O Cl Cl Cl O Cl Cl Cl Cl O Cl Cl Cl O Cl Cl Cl Cl Cl Cl Cl Cl Cl Cl Cl, ×4, 20.59, +8.5
Cl Cl Cl Cl Cl O Cl Cl Cl Cl Cl Cl Cl Cl Cl Cl O Cl Cl Cl Cl Cl Cl O Cl Cl Cl Cl Cl Cl Cl Cl O Cl Cl Cl, ×4, 20.65, +7.5
Cl Cl Cl Cl Cl Cl Cl Cl Cl Cl Cl O Cl Cl O Cl Cl Cl Cl Cl Cl Cl Cl Cl Cl Cl Cl Cl Cl O Cl Cl Cl Cl O Cl, ×4, 20.61, +9.4
Cl Cl Cl Cl Cl O Cl Cl Cl Cl Cl Cl Cl Cl Cl Cl O Cl Cl Cl O Cl Cl Cl Cl Cl Cl Cl O Cl Cl Cl Cl Cl Cl Cl, ×4, 20.55, +8.6
Cl Cl Cl Cl Cl Cl O Cl Cl Cl Cl Cl Cl Cl O Cl Cl Cl Cl Cl Cl Cl Cl Cl O Cl Cl Cl Cl Cl Cl Cl O Cl Cl Cl, ×2, 20.57, +4.8
Cl Cl O Cl Cl Cl Cl Cl Cl Cl Cl Cl Cl Cl Cl Cl Cl Cl Cl Cl O Cl Cl Cl O Cl Cl Cl Cl Cl Cl Cl Cl Cl O Cl, ×4, 20.70, +9.1
Cl O Cl Cl Cl Cl Cl Cl Cl Cl Cl Cl Cl Cl Cl Cl O Cl Cl O Cl Cl Cl Cl Cl Cl Cl Cl Cl Cl Cl Cl Cl Cl O Cl, ×2, 20.63, +8.4
Cl Cl O Cl Cl Cl Cl Cl Cl Cl Cl Cl Cl Cl Cl Cl O Cl Cl Cl O Cl Cl O Cl Cl Cl Cl Cl Cl Cl Cl Cl Cl Cl Cl, ×4, 20.66, +8.6
O O Cl Cl Cl Cl Cl Cl Cl Cl Cl Cl Cl Cl Cl Cl Cl Cl O O Cl Cl Cl Cl Cl Cl Cl Cl Cl Cl Cl Cl Cl Cl Cl Cl, P-1, ×1, 20.64, 0.0
Cl Cl Cl Cl Cl Cl Cl Cl Cl O Cl Cl Cl Cl Cl O Cl O Cl Cl Cl Cl Cl Cl Cl Cl Cl O Cl Cl Cl Cl Cl Cl Cl Cl, ×4, 20.69, +9.4
Cl Cl Cl Cl Cl Cl Cl Cl Cl Cl Cl Cl Cl Cl Cl Cl Cl O Cl O Cl Cl Cl Cl Cl Cl Cl O Cl Cl Cl Cl Cl Cl Cl O, ×4, 20.66, +7.8
Cl O Cl Cl Cl Cl Cl Cl Cl O Cl Cl Cl Cl Cl O Cl Cl Cl Cl Cl Cl Cl Cl Cl Cl Cl Cl Cl Cl Cl Cl Cl O Cl Cl, ×4, 20.68, +3.0
Cl Cl Cl Cl Cl Cl O Cl Cl Cl Cl Cl Cl Cl Cl Cl O Cl Cl Cl O Cl Cl Cl Cl Cl Cl Cl O Cl Cl Cl Cl Cl Cl Cl, ×4, 20.54, +6.2
Cl Cl Cl Cl Cl Cl Cl Cl Cl Cl O Cl Cl Cl Cl Cl O Cl Cl Cl Cl Cl Cl Cl Cl Cl Cl Cl O Cl Cl Cl Cl Cl Cl O, ×4, 20.63, +8.6
Cl Cl Cl Cl Cl Cl O Cl Cl Cl Cl Cl Cl Cl Cl O Cl Cl Cl Cl Cl Cl Cl Cl O Cl Cl Cl Cl Cl Cl Cl Cl O Cl Cl, ×2, 20.73, +6.3
Cl Cl Cl Cl Cl Cl Cl Cl Cl Cl Cl Cl Cl Cl Cl Cl Cl O Cl O Cl Cl Cl Cl Cl Cl Cl Cl O Cl Cl Cl O Cl Cl Cl, ×4, 20.59, +8.0
Cl Cl O Cl Cl O Cl Cl Cl Cl Cl Cl Cl Cl Cl Cl Cl Cl Cl Cl O Cl Cl Cl Cl Cl Cl Cl Cl O Cl Cl Cl Cl Cl Cl, ×4, 20.64, +6.4
Cl Cl O Cl Cl Cl Cl Cl Cl Cl O Cl Cl Cl Cl Cl Cl Cl Cl Cl Cl Cl Cl Cl O Cl Cl Cl Cl Cl Cl Cl Cl Cl Cl O, ×4, 20.63, +6.1
O O Cl Cl Cl Cl Cl Cl Cl Cl Cl Cl Cl Cl Cl Cl Cl Cl O Cl Cl Cl Cl Cl O Cl Cl Cl Cl Cl Cl Cl Cl Cl Cl Cl, ×4, 20.69, +9.4
Cl Cl O Cl Cl Cl O Cl Cl Cl Cl Cl Cl Cl Cl Cl Cl Cl Cl Cl O Cl Cl Cl O Cl Cl Cl Cl Cl Cl Cl Cl Cl Cl Cl, ×2, 20.58, +5.9
Cl Cl O Cl Cl Cl Cl Cl Cl Cl Cl O Cl Cl Cl Cl Cl Cl Cl Cl Cl Cl Cl O Cl Cl Cl Cl Cl Cl Cl Cl Cl Cl Cl O, P-1, ×2, 20.67, +5.7
Cl Cl Cl Cl Cl Cl Cl Cl Cl Cl O Cl Cl Cl Cl Cl Cl O Cl Cl Cl Cl Cl O Cl Cl Cl Cl Cl Cl Cl Cl O Cl Cl Cl, P-1, ×2, 20.60, +8.6
Cl Cl Cl Cl Cl Cl Cl Cl Cl Cl O Cl Cl Cl Cl Cl Cl O Cl Cl O Cl Cl Cl Cl Cl Cl Cl O Cl Cl Cl Cl Cl Cl Cl, ×4, 20.61, +9.4
Cl O Cl Cl Cl Cl Cl Cl Cl Cl Cl Cl Cl Cl Cl Cl Cl Cl Cl O Cl Cl Cl Cl Cl Cl Cl Cl Cl Cl Cl Cl Cl O O Cl, ×4, 20.80, +9.1
Cl Cl Cl Cl Cl Cl O Cl Cl Cl Cl Cl Cl Cl O Cl Cl Cl Cl Cl Cl Cl Cl Cl Cl Cl Cl Cl O Cl Cl Cl O Cl Cl Cl, ×4, 20.64, +6.4
Cl Cl Cl Cl Cl Cl Cl Cl Cl Cl Cl Cl Cl Cl Cl Cl O Cl Cl O O Cl Cl Cl Cl Cl Cl O Cl Cl Cl Cl Cl Cl Cl Cl, ×4, 20.60, +9.0
Cl O Cl Cl Cl Cl Cl Cl Cl O Cl Cl Cl Cl Cl Cl Cl Cl O Cl Cl Cl Cl Cl Cl Cl Cl Cl Cl Cl Cl Cl Cl O Cl Cl, P-1, ×2, 20.65, +3.5
Cl Cl Cl Cl Cl Cl Cl Cl Cl Cl Cl O Cl Cl Cl O Cl Cl Cl Cl O Cl Cl O Cl Cl Cl Cl Cl Cl Cl Cl Cl Cl Cl Cl, ×4, 20.55, +8.2
Cl Cl Cl Cl Cl O Cl Cl Cl Cl Cl Cl Cl Cl O Cl Cl O Cl Cl Cl Cl Cl Cl Cl Cl Cl Cl Cl Cl Cl Cl O Cl Cl Cl, ×4, 20.70, +9.4
O Cl Cl Cl Cl Cl Cl Cl Cl Cl Cl Cl Cl Cl Cl Cl Cl Cl Cl O Cl Cl Cl Cl Cl Cl Cl O Cl Cl Cl Cl Cl Cl Cl O, ×4, 20.79, +9.5
Cl Cl Cl Cl Cl Cl Cl Cl Cl Cl O Cl Cl Cl O Cl Cl Cl Cl Cl Cl Cl Cl Cl O Cl Cl Cl Cl Cl Cl Cl Cl Cl O Cl, P-1, ×2, 20.56, +2.8
Cl Cl Cl Cl Cl O Cl Cl Cl Cl Cl Cl Cl Cl O Cl Cl Cl Cl Cl Cl Cl Cl O Cl Cl Cl Cl Cl Cl Cl Cl O Cl Cl Cl, ×2, 20.58, +5.9
Cl Cl Cl Cl Cl Cl O Cl Cl Cl Cl Cl Cl Cl Cl Cl O Cl Cl Cl Cl Cl Cl Cl O Cl Cl Cl Cl Cl Cl Cl O Cl Cl Cl, ×4, 20.66, +6.6
Cl Cl Cl Cl Cl O Cl Cl Cl Cl Cl Cl Cl Cl Cl Cl O Cl Cl Cl O Cl Cl Cl Cl Cl Cl Cl Cl O Cl Cl Cl Cl Cl Cl, ×4, 20.65, +7.9
Cl Cl Cl Cl Cl Cl Cl Cl Cl O Cl Cl Cl Cl Cl Cl Cl Cl Cl Cl Cl Cl Cl Cl Cl Cl Cl O Cl Cl Cl Cl Cl O O Cl, ×4, 20.84, +7.6
Cl Cl Cl Cl Cl Cl O Cl Cl Cl Cl Cl Cl Cl Cl Cl O Cl Cl Cl O Cl Cl Cl O Cl Cl Cl Cl Cl Cl Cl Cl Cl Cl Cl, ×4, 20.65, +8.5
O Cl Cl Cl Cl O Cl Cl Cl O Cl Cl Cl Cl Cl O Cl Cl Cl Cl Cl Cl Cl Cl Cl Cl Cl Cl Cl Cl Cl Cl Cl Cl Cl Cl, ×4, 20.67, +9.8
Cl Cl Cl Cl Cl Cl Cl Cl Cl Cl O Cl Cl Cl O Cl Cl Cl Cl Cl Cl Cl Cl Cl O Cl Cl Cl Cl Cl Cl Cl Cl O Cl Cl, ×4, 20.67, +9.4
Cl Cl Cl Cl Cl Cl Cl Cl Cl Cl O Cl Cl Cl O Cl Cl Cl Cl Cl Cl Cl Cl O Cl Cl Cl Cl Cl Cl Cl Cl O Cl Cl Cl, ×4, 20.64, +7.6
Cl O Cl Cl Cl Cl O Cl Cl Cl Cl Cl Cl Cl O Cl Cl Cl Cl Cl Cl Cl Cl Cl Cl Cl Cl Cl Cl Cl Cl Cl Cl Cl Cl O, ×4, 20.70, +9.3
Cl O Cl Cl Cl Cl Cl Cl Cl Cl Cl Cl Cl Cl Cl Cl Cl Cl Cl O Cl Cl Cl Cl Cl Cl Cl Cl O Cl Cl Cl Cl Cl O Cl, ×4, 20.72, +9.9
O Cl Cl Cl Cl Cl Cl Cl Cl O Cl Cl Cl Cl Cl Cl Cl Cl Cl Cl Cl Cl Cl Cl Cl Cl Cl O Cl Cl Cl Cl Cl Cl Cl O, ×4, 20.80, +9.1
Cl Cl Cl Cl Cl Cl Cl Cl Cl Cl O Cl Cl Cl Cl Cl Cl O Cl Cl Cl Cl Cl O Cl Cl Cl Cl Cl Cl Cl Cl Cl Cl Cl O, ×4, 20.65, +8.5
O Cl Cl Cl Cl Cl Cl Cl Cl Cl Cl Cl Cl Cl Cl O Cl Cl Cl Cl Cl Cl Cl Cl O Cl Cl O Cl Cl Cl Cl Cl Cl Cl Cl, ×4, 20.76, +9.5
Cl Cl Cl Cl Cl Cl Cl Cl Cl Cl Cl O Cl Cl Cl O O Cl Cl Cl Cl Cl Cl O Cl Cl Cl Cl Cl Cl Cl Cl Cl Cl Cl Cl, ×4, 20.78, +9.6
Cl Cl Cl Cl Cl Cl Cl Cl Cl Cl Cl Cl Cl Cl Cl Cl Cl Cl Cl O Cl Cl Cl Cl Cl Cl Cl O Cl Cl Cl Cl Cl O O Cl, ×4, 20.79, +9.3
Cl Cl Cl Cl Cl Cl Cl Cl Cl Cl O Cl Cl Cl Cl Cl O Cl Cl Cl O Cl Cl Cl O Cl Cl Cl Cl Cl Cl Cl Cl Cl Cl Cl, ×4, 20.62, +6.7
Cl Cl O Cl Cl Cl Cl Cl Cl Cl Cl O Cl Cl Cl Cl Cl Cl Cl Cl O Cl Cl Cl O Cl Cl Cl Cl Cl Cl Cl Cl Cl Cl Cl, ×4, 20.63, +7.6
O Cl Cl Cl Cl Cl Cl Cl Cl Cl Cl Cl Cl Cl Cl Cl Cl Cl O Cl Cl Cl Cl O Cl Cl Cl O Cl Cl Cl Cl Cl Cl Cl Cl, ×4, 20.68, +9.4
Cl Cl Cl Cl Cl Cl Cl Cl Cl Cl O Cl Cl Cl O Cl Cl O Cl Cl Cl Cl Cl Cl O Cl Cl Cl Cl Cl Cl Cl Cl Cl Cl Cl, ×4, 20.74, +8.5
Cl Cl Cl Cl Cl Cl Cl Cl Cl Cl Cl O Cl Cl Cl O Cl Cl Cl Cl Cl Cl Cl Cl O Cl Cl Cl Cl Cl Cl Cl Cl Cl O Cl, ×4, 20.60, +9.9
Cl Cl Cl Cl Cl Cl O Cl Cl Cl Cl Cl Cl Cl Cl Cl Cl Cl O Cl Cl Cl Cl Cl Cl Cl Cl Cl O Cl Cl Cl O Cl Cl Cl, ×4, 20.56, +8.4
Cl Cl Cl Cl Cl Cl Cl Cl Cl Cl Cl O Cl Cl Cl Cl Cl O Cl Cl Cl Cl Cl Cl Cl Cl Cl Cl Cl O Cl Cl Cl Cl Cl O, ×2, 20.55, +4.9
Cl Cl O Cl Cl Cl O Cl Cl Cl Cl Cl Cl Cl Cl Cl Cl Cl Cl Cl Cl Cl Cl Cl Cl Cl Cl Cl O Cl Cl Cl Cl Cl Cl O, ×4, 20.62, +4.9
Cl O Cl Cl Cl Cl Cl Cl Cl Cl Cl O Cl Cl Cl Cl O Cl Cl Cl O Cl Cl Cl Cl Cl Cl Cl Cl Cl Cl Cl Cl Cl Cl Cl, ×4, 20.63, +10.0
Cl Cl Cl Cl Cl O Cl Cl Cl Cl Cl Cl Cl Cl Cl Cl Cl O Cl Cl Cl Cl Cl Cl Cl Cl Cl Cl O Cl Cl Cl O Cl Cl Cl, P-1, ×2, 20.59, +5.1
Cl Cl Cl Cl Cl Cl Cl Cl Cl O Cl Cl Cl Cl Cl Cl Cl Cl Cl Cl Cl Cl Cl Cl Cl Cl Cl O O Cl Cl Cl Cl Cl O Cl, ×4, 20.69, +8.9
Cl Cl Cl Cl Cl O Cl Cl Cl Cl Cl Cl Cl Cl Cl Cl Cl O Cl Cl O Cl Cl O Cl Cl Cl Cl Cl Cl Cl Cl Cl Cl Cl Cl, ×4, 20.67, +6.6
Cl Cl Cl Cl Cl Cl Cl Cl Cl Cl Cl Cl Cl Cl Cl Cl Cl O O O Cl Cl Cl Cl Cl Cl Cl O Cl Cl Cl Cl Cl Cl Cl Cl, ×4, 20.74, +9.3
Cl O Cl Cl Cl Cl Cl Cl Cl Cl Cl Cl Cl Cl Cl O Cl Cl Cl O Cl Cl Cl Cl Cl Cl Cl Cl Cl Cl Cl Cl Cl O Cl Cl, ×2, 20.71, +2.9
Cl Cl Cl Cl Cl Cl Cl Cl Cl O Cl Cl Cl Cl O Cl Cl Cl Cl Cl Cl Cl Cl Cl Cl Cl Cl O Cl Cl Cl Cl O Cl Cl Cl, ×2, 20.60, +9.9
Cl Cl Cl Cl Cl O Cl Cl Cl Cl Cl Cl Cl Cl O Cl Cl Cl Cl Cl Cl Cl Cl Cl Cl Cl Cl Cl Cl Cl Cl Cl O Cl Cl O, ×4, 20.70, +9.7
O Cl Cl Cl Cl O Cl Cl Cl Cl Cl Cl Cl Cl Cl Cl Cl Cl O Cl Cl Cl Cl Cl Cl Cl Cl Cl Cl O Cl Cl Cl Cl Cl Cl, ×4, 20.69, +6.5
Cl O Cl Cl Cl Cl Cl Cl Cl Cl Cl Cl Cl Cl Cl Cl Cl Cl O O Cl Cl Cl Cl Cl Cl Cl Cl Cl Cl Cl Cl Cl Cl Cl O, ×4, 20.68, +9.0
O Cl Cl Cl Cl O Cl Cl Cl Cl Cl Cl Cl Cl Cl Cl Cl Cl O Cl O Cl Cl Cl Cl Cl Cl Cl Cl Cl Cl Cl Cl Cl Cl Cl, ×4, 20.70, +8.9
Cl Cl Cl Cl Cl Cl Cl Cl Cl O Cl Cl Cl Cl Cl Cl Cl O Cl Cl Cl Cl Cl Cl Cl Cl Cl O Cl Cl Cl Cl Cl Cl Cl O, ×2, 20.62, +8.4
Cl Cl Cl Cl Cl O Cl Cl Cl Cl Cl Cl Cl Cl Cl Cl Cl O Cl Cl Cl Cl Cl Cl Cl Cl Cl Cl Cl O Cl Cl O Cl Cl Cl, ×4, 20.61, +6.2
Cl O O Cl Cl Cl Cl Cl Cl Cl Cl Cl Cl Cl Cl Cl Cl Cl Cl O O Cl Cl Cl Cl Cl Cl Cl Cl Cl Cl Cl Cl Cl Cl Cl, ×2, 20.59, +9.9
Cl Cl Cl Cl Cl Cl Cl Cl Cl Cl O Cl Cl Cl Cl Cl Cl O Cl O Cl Cl Cl Cl Cl Cl Cl Cl Cl Cl Cl Cl Cl Cl Cl O, ×4, 20.80, +9.9
Cl Cl Cl Cl Cl Cl Cl Cl Cl Cl Cl O Cl Cl Cl Cl Cl O Cl Cl Cl Cl Cl Cl Cl Cl Cl Cl Cl O Cl Cl Cl Cl O Cl, ×4, 20.63, +8.6
Cl Cl Cl Cl Cl Cl Cl Cl Cl O Cl Cl Cl Cl Cl Cl Cl O Cl Cl Cl Cl Cl Cl Cl Cl Cl Cl O Cl Cl Cl O Cl Cl Cl, ×4, 20.66, +9.8
Cl Cl Cl Cl Cl O Cl Cl Cl Cl Cl Cl Cl Cl O Cl Cl Cl Cl Cl Cl Cl Cl Cl Cl Cl Cl Cl O Cl Cl Cl Cl Cl O Cl, ×4, 20.63, +6.5
Cl Cl O Cl Cl Cl O Cl Cl Cl Cl Cl Cl Cl Cl Cl Cl Cl Cl Cl Cl Cl Cl Cl Cl Cl Cl Cl Cl O Cl Cl Cl Cl Cl O, ×4, 20.57, +3.7
Cl Cl Cl Cl Cl Cl O Cl Cl Cl Cl Cl Cl Cl Cl Cl Cl O Cl Cl Cl Cl Cl Cl O Cl Cl Cl Cl Cl Cl Cl O Cl Cl Cl, ×4, 20.61, +8.9
Cl Cl Cl Cl Cl Cl Cl Cl Cl Cl Cl O Cl Cl Cl Cl O Cl Cl Cl O Cl Cl Cl O Cl Cl Cl Cl Cl Cl Cl Cl Cl Cl Cl, P-1, ×2, 20.59, +6.0
Cl Cl O Cl Cl Cl O Cl Cl Cl Cl Cl Cl Cl Cl Cl Cl Cl Cl Cl Cl Cl Cl Cl O Cl Cl Cl Cl Cl Cl Cl Cl Cl Cl O, ×4, 20.65, +7.4
Cl Cl Cl Cl Cl Cl Cl Cl Cl O Cl Cl Cl Cl Cl Cl O Cl O Cl Cl Cl Cl Cl Cl Cl Cl O Cl Cl Cl Cl Cl Cl Cl Cl, ×4, 20.69, +9.4
O Cl Cl Cl Cl O Cl Cl Cl Cl Cl Cl Cl Cl Cl Cl Cl Cl O O Cl Cl Cl Cl Cl Cl Cl Cl Cl Cl Cl Cl Cl Cl Cl Cl, ×4, 20.84, +7.6
Cl Cl Cl Cl Cl Cl Cl Cl Cl Cl Cl O Cl Cl Cl Cl O Cl O Cl Cl Cl Cl O Cl Cl Cl Cl Cl Cl Cl Cl Cl Cl Cl Cl, ×4, 20.67, +9.5
Cl Cl Cl Cl Cl Cl Cl Cl Cl Cl Cl Cl Cl Cl Cl Cl Cl O Cl O Cl Cl Cl Cl Cl Cl Cl O Cl Cl Cl Cl O Cl Cl Cl, ×4, 20.58, +8.8
Cl Cl Cl Cl Cl Cl O Cl Cl Cl Cl Cl Cl Cl O Cl Cl Cl Cl Cl Cl Cl Cl Cl Cl Cl Cl Cl O Cl Cl Cl Cl Cl O Cl, P-1, ×2, 20.67, +6.0
Cl Cl Cl Cl Cl Cl O Cl Cl Cl Cl Cl Cl Cl O Cl Cl Cl Cl Cl Cl Cl Cl Cl Cl Cl Cl Cl Cl O Cl Cl Cl Cl Cl O, ×4, 20.53, +6.8
Cl Cl Cl Cl Cl Cl Cl Cl Cl O Cl Cl Cl Cl Cl O Cl Cl Cl Cl Cl Cl Cl Cl Cl Cl Cl O Cl Cl Cl Cl Cl O Cl Cl, P-1, ×1, 20.74, +2.2
Cl Cl Cl Cl Cl O Cl Cl Cl Cl Cl Cl Cl Cl Cl Cl Cl O Cl O Cl Cl Cl Cl Cl Cl Cl Cl Cl Cl Cl Cl O Cl Cl Cl, ×4, 20.78, +9.9
Cl Cl Cl Cl Cl Cl Cl Cl Cl Cl Cl Cl Cl Cl O Cl Cl O Cl Cl Cl Cl Cl Cl O Cl Cl Cl Cl Cl Cl Cl O Cl Cl Cl, ×4, 20.67, +8.8
Cl Cl Cl Cl Cl Cl Cl Cl Cl Cl O Cl Cl Cl Cl O Cl Cl Cl Cl Cl Cl Cl Cl O Cl Cl Cl Cl Cl Cl Cl Cl O Cl Cl, ×4, 20.70, +6.5
O Cl Cl Cl Cl Cl O Cl Cl Cl Cl Cl Cl Cl Cl Cl Cl Cl O Cl Cl Cl Cl Cl Cl Cl Cl Cl Cl O Cl Cl Cl Cl Cl Cl, ×4, 20.62, +8.6
Cl Cl Cl Cl Cl Cl O Cl Cl Cl Cl Cl Cl Cl Cl Cl Cl Cl Cl Cl Cl Cl Cl Cl Cl Cl Cl Cl Cl O Cl Cl Cl O Cl O, ×4, 20.64, +10.0
O Cl Cl Cl Cl Cl Cl Cl Cl Cl Cl Cl Cl Cl Cl Cl Cl Cl O O Cl Cl Cl Cl Cl Cl Cl O Cl Cl Cl Cl Cl Cl Cl Cl, ×4, 20.68, +3.0
Cl Cl O Cl Cl O Cl Cl Cl Cl Cl Cl Cl Cl Cl Cl O Cl Cl Cl Cl Cl Cl Cl Cl Cl Cl Cl Cl O Cl Cl Cl Cl Cl Cl, ×4, 20.75, +9.7
Cl Cl Cl Cl Cl Cl Cl Cl Cl Cl Cl Cl Cl Cl Cl Cl Cl O Cl O O Cl Cl Cl Cl Cl Cl O Cl Cl Cl Cl Cl Cl Cl Cl, ×4, 20.62, +7.3
Cl O Cl Cl Cl Cl Cl Cl Cl Cl Cl Cl Cl Cl Cl Cl Cl O Cl O Cl Cl Cl Cl Cl Cl Cl Cl Cl Cl Cl Cl Cl Cl Cl O, ×2, 20.70, +6.3

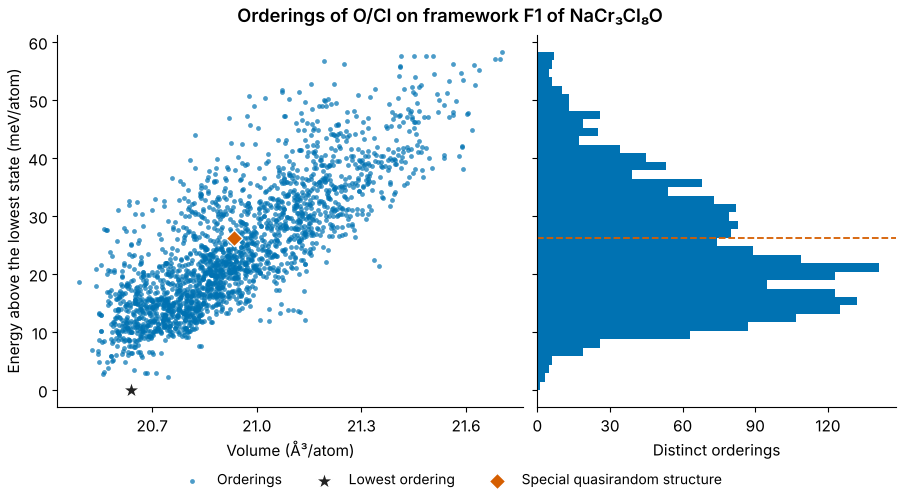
A sample of 2,165 orderings of O/Cl in the 52-atom cell of framework F1, weighted towards low energies, lies from 0.0 to +58.3 meV/atom once relaxed. The special quasirandom structure lies at +26.2.
